# The electronic structure of Y2Ta2Po, state by state

Y2Ta2Po is treated as an alloy, with no charges. A search with the open learned potential PET-MAD (pet-mad-s v1.6.0), an open potential that learned r²SCAN found its low states, of which a few were chosen to stand for the rest. The states were relaxed in DFT (VASP 6.6.1, r²SCAN+rVV10, PAW, a cutoff of 600 eV, no spin-orbit coupling and no U), keeping their symmetry. They were picked by the potential's energies, as the lowest states of the close polymorphs and of some unlike ones, so some low states are left out. The relaxations used a coarser k-mesh than the final energies and bands. A structure is given by its space group, its conventional cell in Å and degrees, and one atom of each site, with its Wyckoff position and fractional coordinates. Wave vectors and meshes refer to the primitive cell that was calculated, which isn't always the one printed. An atom's neighbours are those within 1.2 times the distance of its nearest, with each distance scaled by the two atoms' covalent radii, and any within the sum of those radii.

S1, an ordered state, has 10 atoms in the cell that was calculated.
Its relaxation, from the learned potential's structure, with the volume in Å³/atom, the pressure in GPa, the largest force in eV/Å and the energy in meV/atom above the last step's:
26.907 -1.75 0.381 +5.91
26.373 -0.35 0.309 +3.47
26.274 +0.76 0.413 +4.53
26.414 -0.02 0.241 +1.31
26.311 +0.52 0.441 +3.76
26.439 -0.21 0.058 +0.11
26.311 +0.23 0.059 +0.17
26.379 +0.01 0.001 0.00
Relaxed:
Cmcm; a 4.191, b 20.914, c 6.019, α 90.0, β 90.0, γ 90.0
Y 4c 0.500 0.608 0.750
Y 4c 0.000 0.658 0.250
Ta 4b 0.500 0.000 0.500
Ta 4c 0.000 0.958 0.750
Po 4c 0.500 0.781 0.250
Y has 12 or 13 neighbours at 3.12–3.81 Å; Ta has 9 or 10 neighbours at 2.72–3.42 Å (uncounted ones from 3.47); Po has 6 neighbours at 3.14–3.32 Å.

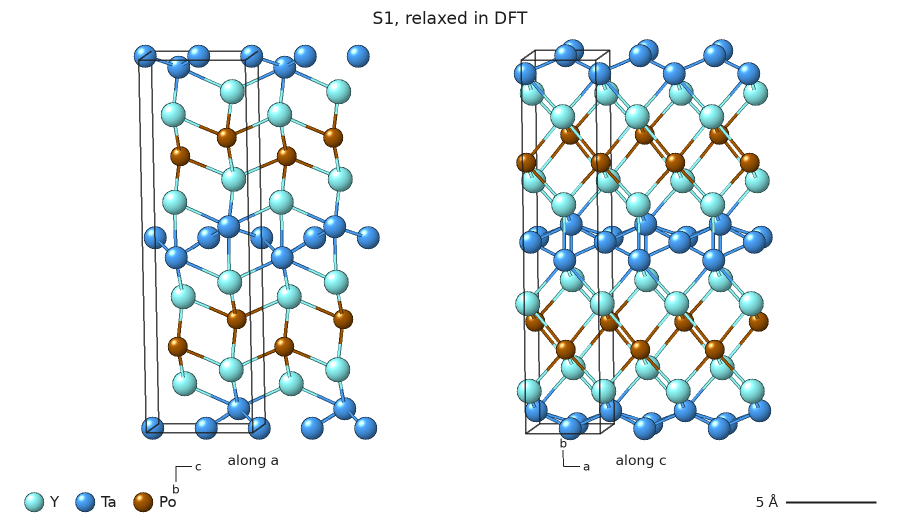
S1, relaxed in DFT, seen along a (left) and along c (right), with its conventional cell outlined.

Volume 26.38 Å³/atom. Energy 0.0 meV/atom above DFT's lowest, where the learned potential had 0.0 above its own lowest of these.
On the final k-mesh, 8×6×3, the largest force is 0.057 eV/Å.
It is a metal, with 0.856 states per eV and atom at the Fermi level, whose weight in the atoms' spheres is 52% Ta d, 30% Y d, 9% Y p and 3% Ta p.
The relaxation and the bands in r²SCAN+rVV10 took 1812 s on 16 CPU cores (AMD EPYC), not counting earlier runs of it.
The bands nearest the Fermi level, in eV from it:
Γ: -1.55 -1.25 -1.20 -1.10 -0.64 -0.56 -0.23 -0.01 0.28 0.37 0.49 1.33 1.85 1.93 1.93 2.07
Y: -1.32 -1.09 -1.06 -1.05 -0.98 -0.56 -0.49 -0.02 0.20 0.20 1.16 1.39 2.01 2.04 2.13 2.15
C_0: -1.37 -1.09 -1.03 -0.78 -0.68 -0.66 0.06 0.12 0.49 0.61 0.61 0.96 1.31 1.46 1.60 1.81
SIGMA_0: -1.37 -1.09 -1.03 -0.78 -0.68 -0.66 0.06 0.12 0.49 0.61 0.61 0.96 1.31 1.46 1.60 1.81
Z: -1.33 -1.33 -1.14 -1.14 -1.07 -1.07 -0.64 -0.64 0.34 0.34 1.27 1.27 1.32 1.32 2.26 2.26
A_0: -1.63 -1.63 -0.81 -0.81 -0.54 -0.54 -0.30 -0.30 -0.07 -0.07 0.20 0.20 1.09 1.09 2.25 2.25
E_0: -1.63 -1.63 -0.81 -0.81 -0.54 -0.54 -0.30 -0.30 -0.07 -0.07 0.20 0.20 1.09 1.09 2.25 2.25
T: -1.39 -1.39 -1.27 -1.27 -1.12 -1.12 -0.91 -0.91 0.42 0.42 1.43 1.43 1.76 1.76 1.89 1.89
S: -1.38 -1.09 -1.03 -0.77 -0.70 -0.58 0.06 0.07 0.48 0.60 0.61 0.97 1.29 1.50 1.61 1.84
R: -1.61 -1.61 -0.81 -0.81 -0.55 -0.55 -0.30 -0.30 -0.08 -0.08 0.21 0.21 1.10 1.10 2.27 2.27
0.1 of the way from Γ to Y: -1.54 -1.25 -1.20 -1.09 -0.64 -0.56 -0.27 -0.01 0.28 0.41 0.49 1.33 1.84 1.93 1.97 2.07
0.2 of the way from Γ to Y: -1.51 -1.26 -1.18 -1.08 -0.63 -0.56 -0.34 -0.01 0.27 0.46 0.49 1.34 1.84 1.93 2.05 2.07
0.3 of the way from Γ to Y: -1.47 -1.27 -1.17 -1.07 -0.61 -0.56 -0.44 -0.01 0.26 0.43 0.61 1.34 1.86 1.93 2.06 2.11
0.4 of the way from Γ to Y: -1.41 -1.28 -1.15 -1.06 -0.60 -0.56 -0.54 -0.01 0.25 0.39 0.74 1.35 1.91 1.93 2.05 2.09
0.5 of the way from Γ to Y: -1.35 -1.29 -1.14 -1.04 -0.64 -0.57 -0.56 -0.01 0.23 0.34 0.86 1.36 1.94 1.98 2.04 2.08
0.6 of the way from Γ to Y: -1.30 -1.29 -1.12 -1.02 -0.74 -0.56 -0.55 -0.01 0.22 0.30 0.97 1.37 1.94 2.03 2.06 2.07
0.7 of the way from Γ to Y: -1.31 -1.24 -1.11 -1.00 -0.83 -0.56 -0.53 -0.01 0.21 0.26 1.05 1.37 1.97 2.03 2.07 2.16
0.8 of the way from Γ to Y: -1.31 -1.18 -1.10 -0.99 -0.91 -0.56 -0.51 -0.02 0.20 0.23 1.11 1.38 2.00 2.02 2.08 2.16
0.9 of the way from Γ to Y: -1.31 -1.12 -1.09 -0.99 -0.98 -0.56 -0.49 -0.02 0.20 0.20 1.15 1.38 2.02 2.03 2.10 2.15
0.1 of the way from Y to C_0: -1.34 -1.10 -1.06 -1.06 -0.97 -0.57 -0.50 0.01 0.16 0.22 1.23 1.36 1.95 1.96 2.05 2.12
0.2 of the way from Y to C_0: -1.41 -1.12 -1.06 -1.05 -0.97 -0.60 -0.51 0.08 0.08 0.29 1.28 1.40 1.63 1.83 2.06 2.13
0.3 of the way from Y to C_0: -1.50 -1.15 -1.11 -1.05 -0.95 -0.66 -0.53 0.03 0.18 0.38 1.19 1.31 1.59 1.66 1.99 2.17
0.4 of the way from Y to C_0: -1.56 -1.20 -1.19 -1.06 -0.93 -0.72 -0.52 0.05 0.27 0.48 1.03 1.12 1.46 1.75 1.84 2.21
0.5 of the way from Y to C_0: -1.40 -1.24 -1.22 -1.09 -0.94 -0.79 -0.49 0.15 0.36 0.57 0.81 1.06 1.26 1.73 1.86 2.20
0.6 of the way from Y to C_0: -1.23 -1.23 -1.20 -1.13 -0.96 -0.85 -0.43 0.31 0.42 0.64 0.65 1.01 1.12 1.68 1.98 2.06
0.7 of the way from Y to C_0: -1.21 -1.15 -1.13 -1.10 -0.93 -0.87 -0.33 0.47 0.49 0.53 0.69 0.87 1.14 1.66 1.89 1.89
0.8 of the way from Y to C_0: -1.27 -1.14 -1.07 -0.98 -0.86 -0.81 -0.20 0.41 0.52 0.68 0.70 0.72 1.26 1.59 1.66 1.79
0.9 of the way from Y to C_0: -1.33 -1.09 -1.08 -0.81 -0.80 -0.72 -0.05 0.26 0.56 0.59 0.67 0.84 1.43 1.44 1.51 1.77
0.1 of the way from SIGMA_0 to Γ: -1.37 -1.09 -1.05 -0.78 -0.68 -0.63 0.04 0.07 0.41 0.62 0.64 1.00 1.32 1.52 1.56 1.92
0.2 of the way from SIGMA_0 to Γ: -1.33 -1.13 -1.06 -0.79 -0.77 -0.73 -0.09 0.20 0.36 0.64 0.67 0.95 1.38 1.46 1.69 1.84
0.3 of the way from SIGMA_0 to Γ: -1.28 -1.19 -1.03 -0.97 -0.82 -0.78 -0.27 0.35 0.41 0.61 0.69 0.80 1.24 1.60 1.68 1.90
0.4 of the way from SIGMA_0 to Γ: -1.27 -1.20 -1.16 -1.08 -0.87 -0.72 -0.43 0.43 0.49 0.58 0.65 0.71 1.17 1.35 1.86 2.08
0.5 of the way from SIGMA_0 to Γ: -1.30 -1.29 -1.23 -1.19 -0.82 -0.62 -0.54 0.33 0.42 0.58 0.58 0.98 1.14 1.16 1.91 2.25
0.6 of the way from SIGMA_0 to Γ: -1.36 -1.35 -1.33 -1.20 -0.75 -0.55 -0.52 0.11 0.32 0.51 0.82 0.97 1.20 1.27 1.88 2.22
0.7 of the way from SIGMA_0 to Γ: -1.46 -1.35 -1.32 -1.22 -0.68 -0.51 -0.48 0.00 0.21 0.45 0.84 1.09 1.30 1.57 1.82 2.06
0.8 of the way from SIGMA_0 to Γ: -1.54 -1.29 -1.28 -1.18 -0.62 -0.57 -0.37 0.03 0.11 0.45 0.70 1.24 1.57 1.77 1.86 1.93
0.9 of the way from SIGMA_0 to Γ: -1.55 -1.26 -1.23 -1.12 -0.63 -0.58 -0.28 0.03 0.15 0.48 0.53 1.31 1.79 1.86 1.89 2.13
0.1 of the way from Γ to Z: -1.56 -1.24 -1.20 -1.11 -0.63 -0.55 -0.23 -0.07 0.34 0.38 0.44 1.38 1.85 1.91 1.91 2.09
0.2 of the way from Γ to Z: -1.60 -1.23 -1.19 -1.16 -0.61 -0.52 -0.22 -0.19 0.32 0.41 0.45 1.50 1.84 1.86 1.88 2.04
0.3 of the way from Γ to Z: -1.64 -1.26 -1.23 -1.17 -0.59 -0.47 -0.33 -0.20 0.15 0.46 0.57 1.64 1.82 1.83 1.83 1.93
0.4 of the way from Γ to Z: -1.67 -1.32 -1.31 -1.14 -0.58 -0.47 -0.43 -0.14 -0.04 0.51 0.69 1.66 1.75 1.79 1.83 1.91
0.5 of the way from Γ to Z: -1.70 -1.43 -1.37 -1.09 -0.62 -0.58 -0.43 -0.23 -0.07 0.56 0.82 1.60 1.64 1.65 1.84 2.08
0.6 of the way from Γ to Z: -1.67 -1.54 -1.39 -1.04 -0.76 -0.59 -0.46 -0.43 0.02 0.59 0.94 1.50 1.52 1.54 1.87 2.11
0.7 of the way from Γ to Z: -1.64 -1.59 -1.35 -1.00 -0.89 -0.63 -0.62 -0.50 0.10 0.58 1.04 1.39 1.45 1.46 1.93 2.07
0.8 of the way from Γ to Z: -1.51 -1.50 -1.26 -1.02 -0.99 -0.81 -0.64 -0.55 0.17 0.53 1.13 1.33 1.38 1.39 2.02 2.08
0.9 of the way from Γ to Z: -1.41 -1.38 -1.16 -1.13 -1.00 -0.99 -0.65 -0.60 0.25 0.43 1.21 1.32 1.33 1.34 2.15 2.16
0.1 of the way from Z to A_0: -1.32 -1.32 -1.19 -1.19 -1.04 -1.04 -0.64 -0.64 0.33 0.33 1.28 1.28 1.37 1.37 2.08 2.08
0.2 of the way from Z to A_0: -1.35 -1.35 -1.23 -1.23 -0.96 -0.96 -0.63 -0.63 0.28 0.28 1.27 1.27 1.49 1.49 1.93 1.93
0.3 of the way from Z to A_0: -1.49 -1.49 -1.19 -1.19 -0.87 -0.87 -0.60 -0.60 0.19 0.19 1.12 1.12 1.65 1.65 1.85 1.85
0.4 of the way from Z to A_0: -1.63 -1.63 -1.15 -1.15 -0.78 -0.78 -0.52 -0.52 0.10 0.10 0.86 0.86 1.73 1.73 1.86 1.86
0.5 of the way from Z to A_0: -1.74 -1.74 -1.13 -1.13 -0.71 -0.71 -0.40 -0.40 0.03 0.03 0.59 0.59 1.67 1.67 2.00 2.00
0.6 of the way from Z to A_0: -1.71 -1.71 -1.13 -1.13 -0.66 -0.66 -0.26 -0.26 -0.04 -0.04 0.37 0.37 1.57 1.57 2.16 2.16
0.7 of the way from Z to A_0: -1.61 -1.61 -1.09 -1.09 -0.61 -0.61 -0.15 -0.15 -0.11 -0.11 0.24 0.24 1.44 1.44 2.31 2.31
0.8 of the way from Z to A_0: -1.56 -1.56 -0.99 -0.99 -0.57 -0.57 -0.23 -0.23 -0.06 -0.06 0.20 0.20 1.29 1.29 2.35 2.35
0.9 of the way from Z to A_0: -1.58 -1.58 -0.86 -0.86 -0.55 -0.55 -0.28 -0.28 -0.07 -0.07 0.20 0.20 1.15 1.15 2.31 2.31
0.1 of the way from E_0 to T: -1.70 -1.70 -0.88 -0.88 -0.56 -0.56 -0.26 -0.26 -0.04 -0.04 0.15 0.15 1.12 1.12 2.19 2.19
0.2 of the way from E_0 to T: -1.75 -1.75 -1.00 -1.00 -0.60 -0.60 -0.20 -0.20 -0.01 -0.01 0.12 0.12 1.22 1.22 2.14 2.14
0.3 of the way from E_0 to T: -1.70 -1.70 -1.11 -1.11 -0.65 -0.65 -0.17 -0.17 -0.01 -0.01 0.17 0.17 1.33 1.33 2.11 2.11
0.4 of the way from E_0 to T: -1.63 -1.63 -1.19 -1.19 -0.70 -0.70 -0.27 -0.27 0.06 0.06 0.30 0.30 1.44 1.44 2.12 2.12
0.5 of the way from E_0 to T: -1.56 -1.56 -1.24 -1.24 -0.76 -0.76 -0.41 -0.41 0.12 0.12 0.53 0.53 1.55 1.55 2.12 2.12
0.6 of the way from E_0 to T: -1.51 -1.51 -1.29 -1.29 -0.83 -0.83 -0.54 -0.54 0.19 0.19 0.81 0.81 1.68 1.68 2.07 2.07
0.7 of the way from E_0 to T: -1.45 -1.45 -1.32 -1.32 -0.93 -0.93 -0.67 -0.67 0.27 0.27 1.07 1.07 1.78 1.78 1.99 1.99
0.8 of the way from E_0 to T: -1.42 -1.42 -1.31 -1.31 -1.02 -1.02 -0.79 -0.79 0.35 0.35 1.27 1.27 1.80 1.80 1.95 1.95
0.9 of the way from E_0 to T: -1.40 -1.40 -1.29 -1.29 -1.09 -1.09 -0.87 -0.87 0.40 0.40 1.39 1.39 1.77 1.77 1.91 1.91
0.1 of the way from T to Y: -1.51 -1.41 -1.19 -1.17 -1.15 -1.13 -0.93 -0.83 0.32 0.52 1.29 1.58 1.74 1.77 1.85 1.99
0.2 of the way from T to Y: -1.55 -1.50 -1.20 -1.14 -1.04 -1.01 -0.91 -0.75 0.20 0.62 1.14 1.72 1.73 1.79 1.87 2.13
0.3 of the way from T to Y: -1.59 -1.50 -1.24 -1.15 -0.92 -0.87 -0.83 -0.69 0.09 0.73 1.01 1.73 1.83 1.86 1.91 2.10
0.4 of the way from T to Y: -1.62 -1.40 -1.25 -1.15 -0.82 -0.78 -0.67 -0.63 -0.01 0.85 0.87 1.74 1.89 1.94 1.95 2.03
0.5 of the way from T to Y: -1.58 -1.29 -1.24 -1.15 -0.79 -0.68 -0.64 -0.44 -0.10 0.74 0.97 1.77 1.82 1.94 1.98 2.15
0.6 of the way from T to Y: -1.52 -1.20 -1.20 -1.14 -0.76 -0.72 -0.49 -0.25 -0.18 0.62 1.07 1.70 1.83 1.96 2.02 2.27
0.7 of the way from T to Y: -1.45 -1.15 -1.14 -1.11 -0.79 -0.72 -0.35 -0.26 -0.08 0.49 1.13 1.58 1.91 1.97 2.05 2.35
0.8 of the way from T to Y: -1.38 -1.13 -1.10 -1.04 -0.88 -0.68 -0.34 -0.21 0.06 0.38 1.15 1.48 1.98 2.00 2.06 2.25
0.9 of the way from T to Y: -1.32 -1.12 -1.07 -0.99 -0.98 -0.61 -0.43 -0.09 0.16 0.26 1.16 1.41 2.00 2.05 2.09 2.17
0.1 of the way from Γ to S: -1.55 -1.26 -1.22 -1.12 -0.63 -0.57 -0.28 0.02 0.15 0.48 0.53 1.31 1.79 1.86 1.90 2.14
0.2 of the way from Γ to S: -1.54 -1.30 -1.26 -1.17 -0.61 -0.58 -0.39 0.05 0.10 0.45 0.71 1.25 1.59 1.78 1.88 1.93
0.3 of the way from Γ to S: -1.48 -1.37 -1.29 -1.19 -0.67 -0.53 -0.49 0.01 0.20 0.45 0.86 1.12 1.32 1.60 1.83 2.06
0.4 of the way from Γ to S: -1.40 -1.40 -1.30 -1.17 -0.74 -0.60 -0.50 0.09 0.30 0.49 0.88 1.00 1.20 1.33 1.89 2.20
0.5 of the way from Γ to S: -1.33 -1.32 -1.25 -1.16 -0.81 -0.66 -0.52 0.27 0.39 0.57 0.65 1.05 1.16 1.16 1.93 2.23
0.6 of the way from Γ to S: -1.27 -1.20 -1.18 -1.12 -0.86 -0.74 -0.45 0.43 0.49 0.52 0.64 0.81 1.15 1.35 1.91 2.09
0.7 of the way from Γ to S: -1.26 -1.19 -1.05 -1.04 -0.85 -0.80 -0.31 0.40 0.47 0.65 0.66 0.72 1.20 1.56 1.75 2.00
0.8 of the way from Γ to S: -1.31 -1.15 -1.06 -0.87 -0.80 -0.76 -0.15 0.30 0.41 0.64 0.68 0.86 1.32 1.53 1.64 1.99
0.9 of the way from Γ to S: -1.36 -1.08 -1.07 -0.78 -0.74 -0.65 0.00 0.13 0.45 0.63 0.64 0.94 1.35 1.50 1.54 1.89
0.1 of the way from S to R: -1.40 -1.12 -1.02 -0.80 -0.69 -0.56 0.05 0.08 0.46 0.56 0.61 0.96 1.16 1.46 1.77 1.82
0.2 of the way from S to R: -1.44 -1.19 -1.00 -0.84 -0.67 -0.49 0.03 0.10 0.42 0.49 0.59 0.91 0.92 1.47 1.79 1.95
0.3 of the way from S to R: -1.51 -1.28 -0.97 -0.88 -0.64 -0.42 0.01 0.11 0.36 0.38 0.55 0.68 0.84 1.50 1.78 2.01
0.4 of the way from S to R: -1.57 -1.40 -0.92 -0.90 -0.60 -0.34 -0.04 0.07 0.26 0.29 0.49 0.52 0.74 1.54 1.79 2.01
0.5 of the way from S to R: -1.59 -1.52 -0.91 -0.88 -0.54 -0.27 -0.15 -0.01 0.14 0.18 0.39 0.51 0.61 1.58 1.85 2.02
0.6 of the way from S to R: -1.64 -1.57 -0.91 -0.83 -0.46 -0.30 -0.23 -0.09 0.05 0.07 0.34 0.46 0.54 1.59 1.94 2.07
0.7 of the way from S to R: -1.75 -1.55 -0.90 -0.78 -0.47 -0.37 -0.26 -0.19 -0.04 0.04 0.28 0.34 0.63 1.55 2.06 2.17
0.8 of the way from S to R: -1.74 -1.55 -0.88 -0.72 -0.62 -0.31 -0.31 -0.27 -0.15 0.09 0.16 0.30 0.76 1.44 2.20 2.21
0.9 of the way from S to R: -1.67 -1.57 -0.85 -0.74 -0.65 -0.43 -0.33 -0.23 -0.18 0.03 0.15 0.26 0.92 1.28 2.24 2.28
0.1 of the way from R to Z: -1.61 -1.61 -0.88 -0.88 -0.56 -0.56 -0.27 -0.27 -0.06 -0.06 0.20 0.20 1.15 1.15 2.28 2.28
0.2 of the way from R to Z: -1.61 -1.61 -1.01 -1.01 -0.59 -0.59 -0.21 -0.21 -0.06 -0.06 0.19 0.19 1.28 1.28 2.30 2.30
0.3 of the way from R to Z: -1.66 -1.66 -1.10 -1.10 -0.63 -0.63 -0.17 -0.17 -0.09 -0.09 0.25 0.25 1.42 1.42 2.28 2.28
0.4 of the way from R to Z: -1.72 -1.72 -1.14 -1.14 -0.67 -0.67 -0.28 -0.28 -0.01 -0.01 0.39 0.39 1.55 1.55 2.16 2.16
0.5 of the way from R to Z: -1.70 -1.70 -1.15 -1.15 -0.73 -0.73 -0.41 -0.41 0.05 0.05 0.62 0.62 1.66 1.66 2.01 2.01
0.6 of the way from R to Z: -1.60 -1.60 -1.16 -1.16 -0.80 -0.80 -0.53 -0.53 0.12 0.12 0.89 0.89 1.74 1.74 1.86 1.86
0.7 of the way from R to Z: -1.47 -1.47 -1.20 -1.20 -0.88 -0.88 -0.61 -0.61 0.20 0.20 1.13 1.13 1.65 1.65 1.86 1.86
0.8 of the way from R to Z: -1.35 -1.35 -1.24 -1.24 -0.97 -0.97 -0.64 -0.64 0.28 0.28 1.27 1.27 1.48 1.48 1.94 1.94
0.9 of the way from R to Z: -1.32 -1.32 -1.19 -1.19 -1.04 -1.04 -0.64 -0.64 0.33 0.33 1.28 1.28 1.37 1.37 2.09 2.09
0.1 of the way from Z to T: -1.33 -1.33 -1.14 -1.14 -1.07 -1.07 -0.65 -0.65 0.34 0.34 1.27 1.27 1.33 1.33 2.25 2.25
0.2 of the way from Z to T: -1.33 -1.33 -1.15 -1.15 -1.07 -1.07 -0.67 -0.67 0.35 0.35 1.29 1.29 1.35 1.35 2.23 2.23
0.3 of the way from Z to T: -1.33 -1.33 -1.17 -1.17 -1.07 -1.07 -0.70 -0.70 0.36 0.36 1.30 1.30 1.39 1.39 2.19 2.19
0.4 of the way from Z to T: -1.34 -1.34 -1.19 -1.19 -1.07 -1.07 -0.75 -0.75 0.37 0.37 1.33 1.33 1.43 1.43 2.16 2.16
0.5 of the way from Z to T: -1.34 -1.34 -1.21 -1.21 -1.08 -1.08 -0.79 -0.79 0.39 0.39 1.35 1.35 1.49 1.49 2.12 2.12
0.6 of the way from Z to T: -1.35 -1.35 -1.24 -1.24 -1.09 -1.09 -0.83 -0.83 0.40 0.40 1.38 1.38 1.54 1.54 2.07 2.07
0.7 of the way from Z to T: -1.36 -1.36 -1.25 -1.25 -1.10 -1.10 -0.87 -0.87 0.41 0.41 1.40 1.40 1.61 1.61 2.02 2.02
0.8 of the way from Z to T: -1.38 -1.38 -1.26 -1.26 -1.11 -1.11 -0.89 -0.89 0.42 0.42 1.42 1.42 1.67 1.67 1.97 1.97
0.9 of the way from Z to T: -1.38 -1.38 -1.27 -1.27 -1.12 -1.12 -0.90 -0.90 0.42 0.42 1.43 1.43 1.73 1.73 1.92 1.92
The density of states per eV and atom, smeared by 0.1 eV, against the energy in eV from the Fermi level. An orbital's share counts only what lies in the atoms' spheres. Energies with no states are left out. Columns: total, Y p, Y d, Ta s, Ta d, Po p.
-6.8: 0.01 0.00 0.00 0.01 0.00 0.00
-6.6: 0.06 0.00 0.00 0.02 0.00 0.00
-6.4: 0.09 0.00 0.00 0.03 0.00 0.00
-6.2: 0.04 0.00 0.00 0.02 0.00 0.00
-6.0: 0.09 0.00 0.00 0.03 0.00 0.00
-5.8: 0.13 0.00 0.00 0.05 0.00 0.00
-5.6: 0.03 0.00 0.00 0.01 0.00 0.00
-5.4: 0.10 0.00 0.00 0.03 0.00 0.00
-5.2: 0.12 0.00 0.00 0.04 0.00 0.01
-5.0: 0.23 0.01 0.01 0.03 0.01 0.04
-4.8: 0.47 0.01 0.02 0.04 0.01 0.12
-4.6: 0.48 0.02 0.02 0.03 0.01 0.13
-4.4: 0.47 0.02 0.02 0.04 0.01 0.12
-4.2: 0.46 0.02 0.02 0.04 0.02 0.11
-4.0: 0.53 0.03 0.03 0.04 0.03 0.13
-3.8: 0.59 0.03 0.04 0.04 0.04 0.14
-3.6: 0.66 0.03 0.04 0.07 0.10 0.10
-3.4: 0.78 0.03 0.05 0.06 0.12 0.14
-3.2: 0.64 0.02 0.04 0.05 0.12 0.09
-3.0: 0.64 0.02 0.04 0.06 0.14 0.08
-2.8: 0.70 0.02 0.04 0.04 0.16 0.10
-2.6: 0.78 0.03 0.05 0.03 0.22 0.09
-2.4: 0.82 0.03 0.06 0.03 0.22 0.11
-2.2: 0.93 0.05 0.07 0.02 0.21 0.17
-2.0: 1.01 0.05 0.08 0.02 0.25 0.16
-1.8: 0.98 0.05 0.09 0.01 0.27 0.13
-1.6: 1.09 0.06 0.09 0.01 0.34 0.12
-1.4: 1.02 0.05 0.10 0.01 0.36 0.07
-1.2: 1.17 0.06 0.13 0.01 0.41 0.08
-1.0: 0.91 0.04 0.10 0.01 0.35 0.04
-0.8: 1.05 0.04 0.14 0.01 0.39 0.03
-0.6: 1.06 0.05 0.14 0.01 0.34 0.04
-0.4: 0.73 0.04 0.11 0.01 0.22 0.02
-0.2: 0.71 0.04 0.12 0.01 0.22 0.01
0.0: 0.91 0.05 0.16 0.01 0.29 0.01
0.2: 0.81 0.05 0.15 0.01 0.24 0.01
0.4: 0.84 0.04 0.19 0.01 0.23 0.01
0.6: 0.67 0.02 0.15 0.01 0.20 0.01
0.8: 0.51 0.01 0.13 0.00 0.13 0.01
1.0: 0.44 0.01 0.13 0.00 0.10 0.01
1.2: 0.51 0.01 0.17 0.00 0.12 0.01
1.4: 0.52 0.01 0.19 0.00 0.11 0.01
1.6: 0.80 0.02 0.28 0.00 0.19 0.01
1.8: 0.84 0.02 0.33 0.00 0.17 0.01
2.0: 1.04 0.03 0.42 0.01 0.21 0.01
2.2: 1.19 0.04 0.47 0.00 0.26 0.02
2.4: 1.20 0.04 0.48 0.00 0.26 0.02
2.6: 0.96 0.03 0.37 0.00 0.23 0.01
2.8: 0.94 0.03 0.38 0.00 0.23 0.01
3.0: 1.16 0.04 0.45 0.00 0.32 0.01
3.2: 1.11 0.03 0.42 0.00 0.32 0.02
3.4: 1.22 0.04 0.47 0.01 0.35 0.02
3.6: 1.23 0.04 0.44 0.01 0.36 0.02
3.8: 1.24 0.04 0.45 0.01 0.37 0.02
4.0: 1.14 0.05 0.42 0.01 0.33 0.02
4.2: 1.19 0.05 0.47 0.01 0.32 0.02
4.4: 1.34 0.05 0.57 0.01 0.36 0.03

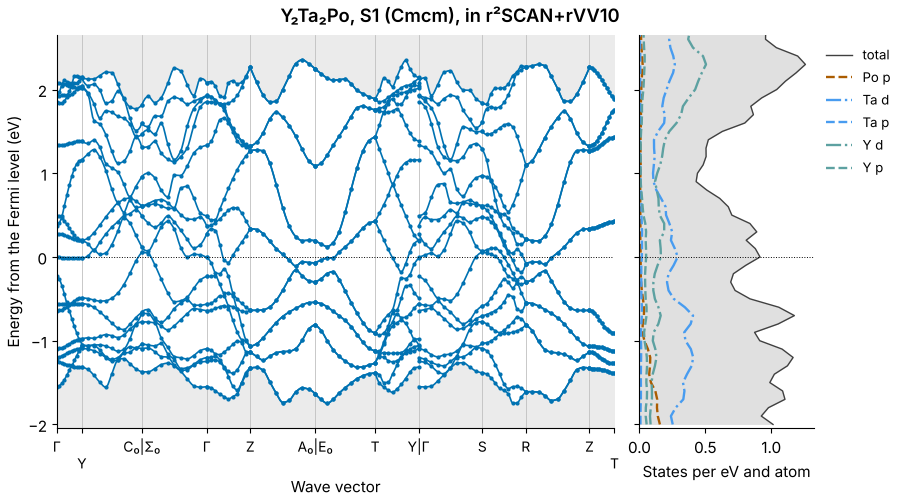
Bands and density of states of S1, in its cell of 10 atoms. It is a metal. Dots are calculated levels and lines join them in order of energy; only 16 bands round the Fermi level were kept, and any others lie in the grey areas.
